# The statistical mechanics of AlCrGaAgBr8O

The nominal charges in AlCrGaAgBr8O are Al +3, Cr +3, Ga +3, Ag +1, Br -1 and O -2. This works out the orderings within each of its polymorphs, which polymorph is lowest at each temperature, and whether it would split into other compounds. These energies come from a learned interatomic potential, not from DFT, and are for static structures at zero pressure. Heights are in meV per atom above the lowest state that the search found. A structure is given by its space group, its conventional cell in Å and degrees, and one atom of each site, with its Wyckoff position and fractional coordinates. Wave vectors and meshes refer to the primitive cell that was calculated, which isn't always the one printed. An atom's neighbours are those within 1.2 times the distance of its nearest, with each distance scaled by the two atoms' covalent radii, and any within the sum of those radii.

## Exchanges

The energy in eV to exchange two atoms and relax, from the cheapest to the dearest exchange tried:
In S1, in a cell of 52 atoms: O with Br, 2.03 to 4.83; Al with Cr, 1.33 to 1.40; Al with Ga, 0.01 to 0.02; Al with Ag, 1.22 to 4.50; Cr with Ga, 1.60 to 1.65; Cr with Ag, 1.33 to 3.07; Ga with Ag, 1.59 to 4.98.
In S24, in a cell of 52 atoms: O with Br, 2.00 to 4.63; Al with Cr, 1.30 to 1.38; Al with Ga, 0.01; Al with Ag, 1.18 to 4.47; Cr with Ga, 1.60 to 1.64; Cr with Ag, 1.39 to 2.89; Ga with Ag, 1.29 to 3.55.
In S73, in a cell of 52 atoms: O with Br, 2.02 to 4.77; Al with Cr, 1.31 to 1.38; Al with Ga, 0.02 to 0.03; Al with Ag, 1.14 to 3.68; Cr with Ga, 1.58 to 1.63; Cr with Ag, 1.37 to 3.00; Ga with Ag, 1.63 to 4.86.
In S3867, in a cell of 52 atoms: O with Br, -0.37 to 2.65; Al with Cr, -1.18 to 0.44; Al with Ga, -0.79 to 0.30; Al with Ag, -1.89 to 1.53; Cr with Ga, -3.62 to -0.27; Cr with Ag, -1.19 to 1.11; Ga with Ag, -1.78 to 1.71.

## Framework F1

Framework F1 was taken from state S1. In its cell of 52 atoms, Al, Cr and Ga share sites, which gives 34650 arrangements. With the shared sites taken as alike it has space group P-1, and 4 symmetry operations map the cell on itself. 1157 distinct ones were relaxed. A lattice cluster expansion proposed most of them, by importance sampling, but every energy is the potential's own. In 100 the atoms left the framework as they relaxed.

The lowest ordering of F1:
P-1; a 7.677, b 8.444, c 13.255, α 73.6, β 74.1, γ 70.1
Al 2i 0.205 0.297 0.749
Cr 2i 0.718 0.926 0.408
Ga 2i 0.808 0.122 0.174
Ag 2i 0.759 0.213 0.765
Br 2i 0.231 0.778 0.665
Br 2i 0.119 0.087 0.087
Br 2i 0.577 0.271 0.080
Br 2i 0.373 0.061 0.399
Br 2i 0.606 0.678 0.153
Br 2i 0.677 0.628 0.437
Br 2i 0.952 0.202 0.571
Br 2i 0.096 0.544 0.197
O 2i 0.224 0.088 0.744
Al has 4 Br/O at 1.74–2.37 Å; Cr has 6 Br/O at 1.97–2.55 Å; Ga has 4 Br/O at 1.86–2.41 Å; Ag has 4 Br at 2.61–2.85 Å.
Volume 29.22 Å³/atom. Energy 0.0 meV/atom.

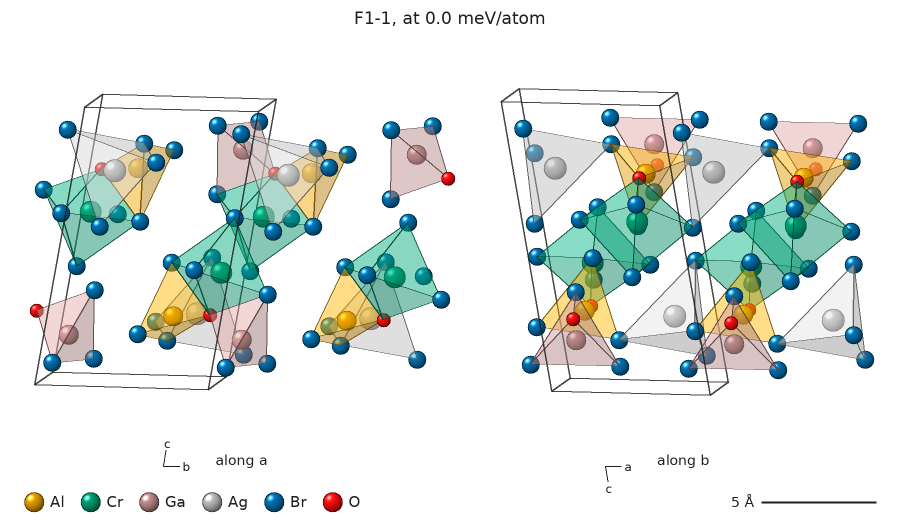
F1-1, at 0.0 meV/atom, seen along a (left) and along b (right), with its conventional cell outlined. Polyhedra are drawn round Al, Cr, Ga and Ag.

The special quasirandom structure of F1, relaxed:
P1; a 8.992, b 13.057, c 13.583, α 111.0, β 92.6, γ 90.8
Al 0.121 0.173 0.391
Al 0.912 0.253 0.261
Al 0.581 0.234 0.728
Al 0.498 0.751 0.229
Cr 0.729 0.535 0.224
Cr 0.317 0.408 0.860
Cr 0.590 0.699 0.420
Cr 0.751 0.940 0.751
Ga 0.976 0.861 0.583
Ga 0.008 0.729 0.738
Ga 0.190 0.078 0.160
Ga 0.367 0.344 0.617
Ag 0.696 0.527 0.813
Ag 0.314 0.508 0.198
Ag 0.164 0.991 0.874
Ag 0.812 0.964 0.194
Br 0.173 0.460 0.734
Br 0.057 0.919 0.065
Br 0.850 0.591 0.101
Br 0.876 0.750 0.412
Br 0.914 0.087 0.880
Br 0.675 0.513 0.395
Br 0.187 0.180 0.569
Br 0.172 0.395 0.995
Br 0.962 0.405 0.217
Br 0.891 0.297 0.442
Br 0.538 0.491 0.634
Br 0.912 0.677 0.871
Br 0.252 0.711 0.177
Br 0.334 0.627 0.407
Br 0.012 0.591 0.576
Br 0.792 0.328 0.815
Br 0.825 0.015 0.609
Br 0.559 0.393 0.118
Br 0.312 0.147 0.052
Br 0.284 0.343 0.438
Br 0.468 0.564 0.946
Br 0.346 0.061 0.298
Br 0.584 0.780 0.617
Br 0.649 0.889 0.886
Br 0.590 0.825 0.113
Br 0.518 0.880 0.404
Br 0.220 0.902 0.586
Br 0.527 0.085 0.779
Br 0.716 0.150 0.162
Br 0.978 0.008 0.367
Br 0.582 0.190 0.546
Br 0.253 0.790 0.804
O 0.916 0.840 0.704
O 0.074 0.179 0.259
O 0.425 0.317 0.747
O 0.597 0.654 0.265
Al has 4 or 6 Br/O at 1.75–2.62 Å; Cr has 4 to 6 Br/O at 1.89–2.73 Å; Ga has 4 or 6 Br/O at 1.86–2.75 Å; Ag has 3 or 4 Br at 2.58–2.85 Å.
Volume 28.59 Å³/atom. Energy +81.6 meV/atom.

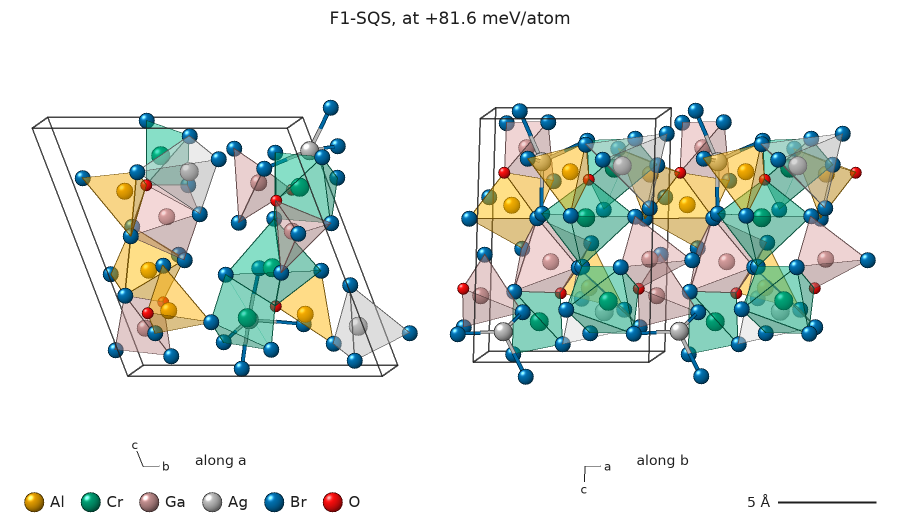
F1-SQS, at +81.6 meV/atom, seen along a (left) and along b (right), with its conventional cell outlined. Polyhedra are drawn round Al, Cr, Ga and Ag where four to nine neighbours enclose it.

## Framework F2

Framework F2 was taken from state S24. In its cell of 52 atoms, Al, Cr and Ga share sites, which gives 34650 arrangements. With the shared sites taken as alike it has space group P-1, and 4 symmetry operations map the cell on itself. 538 distinct ones were relaxed. A lattice cluster expansion proposed most of them, by importance sampling, but every energy is the potential's own. In 8 the atoms left the framework as they relaxed.

The lowest ordering of F2:
P-1; a 7.654, b 8.489, c 12.660, α 91.9, β 99.0, γ 112.8
Al 2i 0.157 0.829 0.741
Cr 2i 0.839 0.418 0.094
Ga 2i 0.888 0.581 0.325
Ag 2i 0.608 0.766 0.741
Br 2i 0.131 0.286 0.840
Br 2i 0.828 0.286 0.559
Br 2i 0.197 0.547 0.101
Br 2i 0.608 0.546 0.385
Br 2i 0.906 0.873 0.639
Br 2i 0.843 0.120 0.074
Br 2i 0.514 0.704 0.929
Br 2i 0.560 0.995 0.304
O 2i 0.128 0.617 0.751
Al has 4 Br/O at 1.74–2.37 Å; Cr has 6 Br/O at 1.98–2.54 Å; Ga has 4 Br/O at 1.86–2.42 Å; Ag has 4 Br at 2.61–2.82 Å.
Volume 28.64 Å³/atom. Energy +0.5 meV/atom.

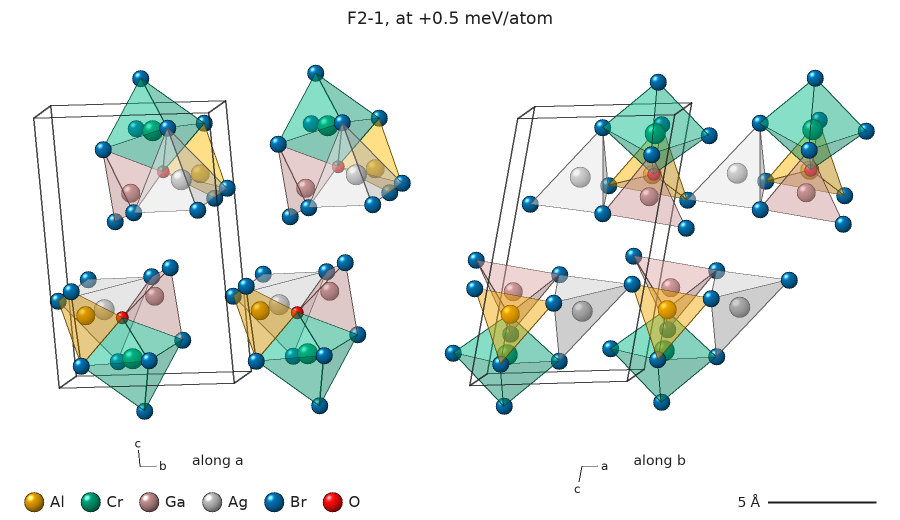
F2-1, at +0.5 meV/atom, seen along a (left) and along b (right), with its conventional cell outlined. Polyhedra are drawn round Al, Cr, Ga and Ag.

The special quasirandom structure of F2, relaxed:
P1; a 8.836, b 12.826, c 14.296, α 111.8, β 99.8, γ 95.9
Al 0.853 0.742 0.712
Al 0.972 0.324 0.518
Al 0.585 0.902 0.165
Al 0.369 0.731 0.195
Cr 0.029 0.634 0.509
Cr 0.614 0.306 0.816
Cr 0.937 0.097 0.343
Cr 0.138 0.300 0.315
Ga 0.421 0.096 0.839
Ga 0.418 0.329 0.012
Ga 0.068 0.897 0.651
Ga 0.548 0.670 0.991
Ag 0.660 0.719 0.448
Ag 0.844 0.268 0.035
Ag 0.153 0.760 0.960
Ag 0.376 0.251 0.528
Br 0.199 0.800 0.509
Br 0.693 0.523 0.974
Br 0.838 0.473 0.519
Br 0.693 0.107 0.230
Br 0.623 0.378 0.151
Br 0.256 0.158 0.986
Br 0.826 0.889 0.277
Br 0.415 0.622 0.289
Br 0.104 0.367 0.177
Br 0.563 0.102 0.700
Br 0.835 0.922 0.553
Br 0.870 0.604 0.348
Br 0.410 0.294 0.357
Br 0.640 0.075 0.952
Br 0.917 0.933 0.818
Br 0.108 0.702 0.124
Br 0.727 0.836 0.016
Br 0.213 0.506 0.451
Br 0.280 0.467 0.999
Br 0.169 0.101 0.718
Br 0.161 0.376 0.661
Br 0.794 0.163 0.495
Br 0.311 0.892 0.779
Br 0.911 0.637 0.809
Br 0.611 0.378 0.682
Br 0.074 0.092 0.204
Br 0.366 0.941 0.065
Br 0.361 0.634 0.846
Br 0.887 0.313 0.867
Br 0.162 0.065 0.450
Br 0.445 0.924 0.313
Br 0.598 0.684 0.621
O 0.982 0.741 0.629
O 0.480 0.261 0.887
O 0.501 0.746 0.119
O 0.018 0.261 0.398
Al has 4 or 6 Br/O at 1.74–2.58 Å; Cr has 5 or 6 Br/O at 1.86–2.78 Å; Ga has 4 or 6 Br/O at 1.87–2.85 Å; Ag has 4 Br at 2.60–3.06 Å.
Volume 28.03 Å³/atom. Energy +75.4 meV/atom.

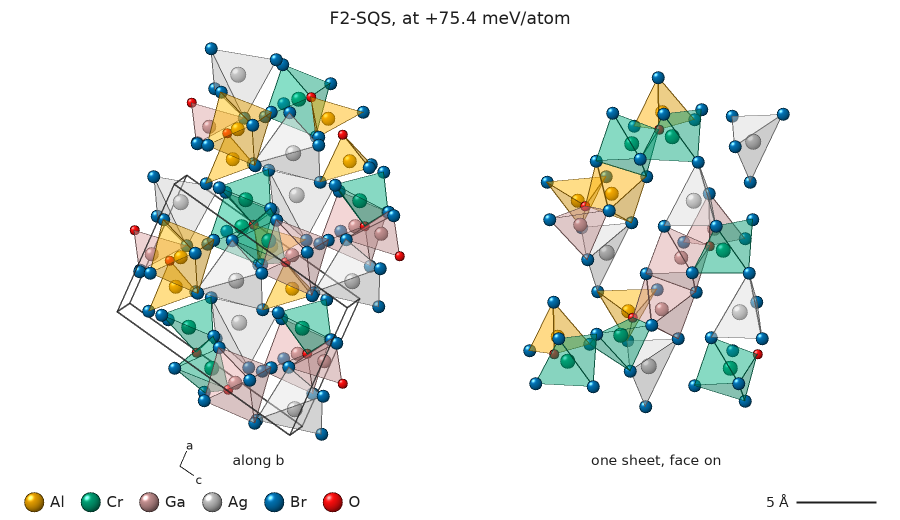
F2-SQS, at +75.4 meV/atom, seen along b (left) and as one sheet, face on (right), with its conventional cell outlined. Polyhedra are drawn round Al, Cr, Ga and Ag.

## Framework F3

Framework F3 was taken from state S73. In its cell of 52 atoms, Al, Cr and Ga share sites, which gives 34650 arrangements. With the shared sites taken as alike it has space group P-1, and 4 symmetry operations map the cell on itself. 534 distinct ones were relaxed. A lattice cluster expansion proposed most of them, by importance sampling, but every energy is the potential's own. In 12 the atoms left the framework as they relaxed.

The lowest ordering of F3:
P-1; a 7.579, b 8.484, c 13.246, α 71.8, β 78.1, γ 70.5
Al 2i 0.163 0.011 0.747
Cr 2i 0.830 0.646 0.409
Ga 2i 0.866 0.635 0.174
Ag 2i 0.605 0.088 0.758
Br 2i 0.186 0.589 0.668
Br 2i 0.598 0.745 0.087
Br 2i 0.154 0.567 0.081
Br 2i 0.182 0.516 0.399
Br 2i 0.082 0.086 0.151
Br 2i 0.863 0.918 0.438
Br 2i 0.514 0.243 0.566
Br 2i 0.562 0.188 0.203
O 2i 0.149 0.222 0.742
Al has 4 Br/O at 1.74–2.37 Å; Cr has 6 Br/O at 1.96–2.56 Å; Ga has 4 Br/O at 1.86–2.41 Å; Ag has 4 Br at 2.59–2.89 Å.
Volume 29.14 Å³/atom. Energy +1.1 meV/atom.

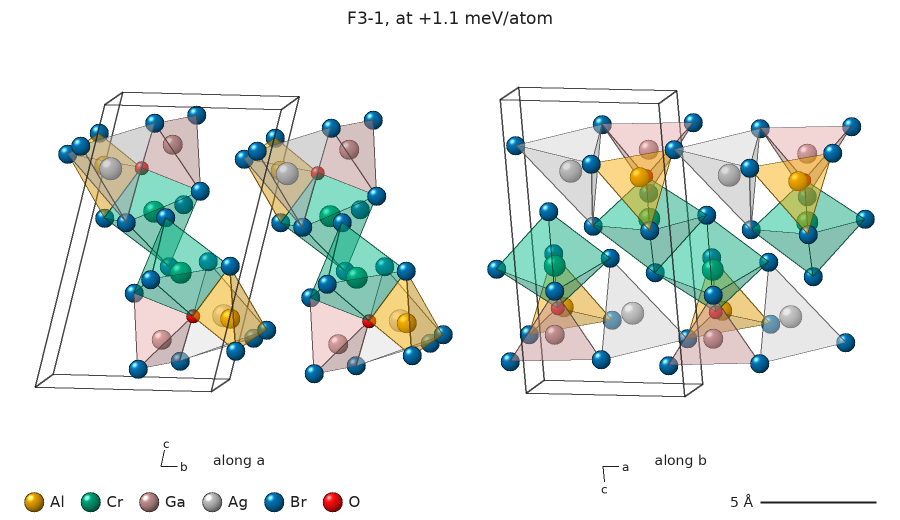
F3-1, at +1.1 meV/atom, seen along a (left) and along b (right), with its conventional cell outlined. Polyhedra are drawn round Al, Cr, Ga and Ag.

The special quasirandom structure of F3, relaxed:
P1; a 9.221, b 13.023, c 13.506, α 72.3, β 83.1, γ 83.0
Al 0.914 0.739 0.403
Al 0.880 0.747 0.183
Al 0.619 0.748 0.816
Al 0.412 0.234 0.413
Cr 0.143 0.256 0.817
Cr 0.598 0.759 0.589
Cr 0.568 0.419 0.254
Cr 0.417 0.586 0.742
Ga 0.079 0.276 0.588
Ga 0.074 0.918 0.248
Ga 0.932 0.085 0.755
Ga 0.378 0.244 0.185
Ag 0.264 0.652 0.233
Ag 0.752 0.351 0.774
Ag 0.763 0.169 0.242
Ag 0.239 0.836 0.763
Br 0.794 0.608 0.330
Br 0.950 0.332 0.911
Br 0.799 0.644 0.906
Br 0.849 0.658 0.589
Br 0.200 0.358 0.097
Br 0.195 0.407 0.658
Br 0.150 0.341 0.404
Br 0.064 0.672 0.090
Br 0.018 0.922 0.865
Br 0.965 0.095 0.577
Br 0.143 0.626 0.422
Br 0.985 0.083 0.142
Br 0.193 0.615 0.835
Br 0.842 0.376 0.576
Br 0.030 0.900 0.429
Br 0.801 0.389 0.171
Br 0.299 0.104 0.336
Br 0.437 0.826 0.907
Br 0.280 0.124 0.933
Br 0.335 0.155 0.593
Br 0.705 0.854 0.090
Br 0.700 0.889 0.667
Br 0.668 0.847 0.402
Br 0.571 0.176 0.092
Br 0.489 0.413 0.850
Br 0.496 0.603 0.557
Br 0.643 0.125 0.431
Br 0.496 0.582 0.132
Br 0.695 0.128 0.816
Br 0.357 0.865 0.573
Br 0.511 0.396 0.441
Br 0.312 0.876 0.193
O 0.954 0.808 0.264
O 0.053 0.196 0.734
O 0.450 0.308 0.275
O 0.548 0.684 0.736
Al has 4 or 6 Br/O at 1.77–2.63 Å; Cr has 4 or 6 Br/O at 1.84–2.55 Å; Ga has 4 or 6 Br/O at 1.86–2.75 Å; Ag has 4 Br at 2.59–2.89 Å.
Volume 29.38 Å³/atom. Energy +84.7 meV/atom.

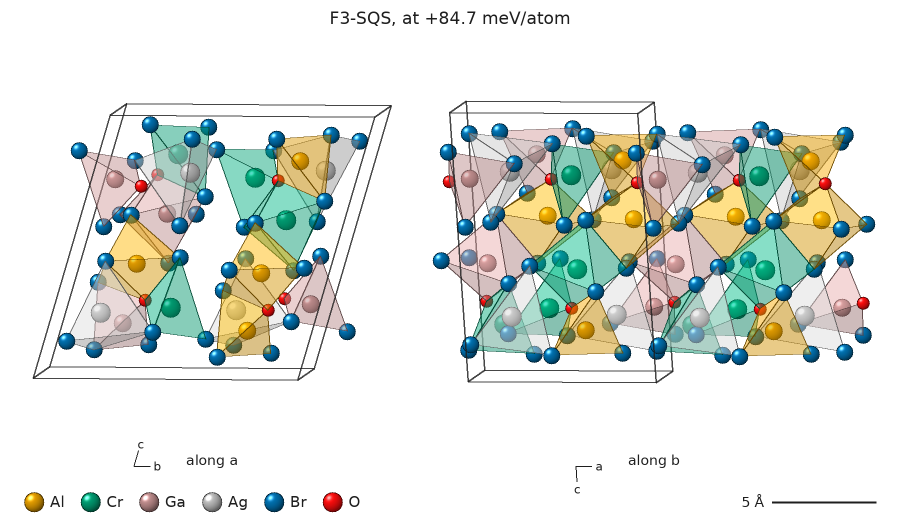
F3-SQS, at +84.7 meV/atom, seen along a (left) and along b (right), with its conventional cell outlined. Polyhedra are drawn round Al, Cr, Ga and Ag.

## Competing phases

291 phases of these elements were relaxed in the same potential. They are known or predicted structures, some with an element swapped. The lowest mixture of them with the composition AlCrGaAgBr8O, by shares of the atoms, with formation energies in eV per atom:
0.3077 of CrBr3 (R-3), -0.9906
0.1282 of Al2O3 (R-3c), -3.4591
0.1026 of GaBr3 (P21/c), -0.9724
0.1538 of AlAgBr4 (P-42c), -1.0476
0.3077 of GaAgBr4 (P-42c), -0.8245
The mixture's formation energy is -1.2629 and that of the lowest state of AlCrGaAgBr8O is -1.1769 eV per atom, so the crystal lies 86.0 meV/atom above the mixture at 0 K, without zero-point energy. At 0 K in this potential, AlCrGaAgBr8O is unstable against decomposition into CrBr3, Al2O3, GaBr3, AlAgBr4 and GaAgBr4. A competing phase that the list lacks would raise that height.

Other phases, with the space group that each started in, its formation energy in eV per atom and its height in meV per atom above that mixture's plane, which isn't unique, as the mixture has fewer phases than elements:
Br2 (Cmce) 0.000, 0
CrBr3 (P3112) -0.990, 0
CrBr3 (P3212) -0.989, +2
AlBr3 (C2/m) -1.303, +4
GaBr3 (P-1) -0.964, +9
AlBrO (Pca21) -2.490, +12
AlBr3 (P21/c) -1.290, +17
Al2O3 (C2/m) -3.433, +26
Al2O3 (Pna21) -3.430, +29
Al19CrO30 (P1) -3.395, +38
AlBr4 (P-1) -1.007, +38
AlBrO (Pmmn) -2.456, +46
Ga2AgBr8 (C2/m) -0.757, +47
Al2AgBr8 (C2/m) -0.999, +48
Br2 (Fddd) 0.056, +56
AgBr7 (P-1) -0.070, +62
AgBr (R-3m) -0.462, +67
AgBr (Fm-3m) -0.462, +67
AgBr (P21/m) -0.462, +67
GaBr3 (C2/m) -0.902, +71
Al2CrBr8 (C2/m) -1.223, +88
CrGa2Br8 (C2/m) -0.980, +88
Ag5Br6 (C2/m) -0.386, +95
AgBr3 (R-3m) -0.166, +99
AgBr (P63mc) -0.421, +108
Ag3Br5 (P-1) -0.285, +111
Al11AgO17 (Ama2) -3.245, +112
Al11AgO17 (Cmcm) -3.244, +112
Ag3Br4 (C2/m) -0.336, +117
AgBr4 (C2/m) -0.090, +122
Ag5Br7 (P-1) -0.306, +135
Ag2Br3 (Cm) -0.286, +137
Ag3Br4 (I41/amd) -0.315, +138
Ag2Br3 (C2/c) -0.279, +144
Ag5Br8 (C2/m) -0.256, +150
Ag2Br13 (P-1) 0.016, +157
Ag2Br3 (R-3c) -0.265, +158
AgBr2 (C2/m) -0.193, +160
Al3CrO6 (R3) -3.144, +188
Al3CrO6 (Pc) -3.144, +188
Br2 (Immm) 0.234, +234
Ga3Br7 (Pna21) -0.926, +240
Al5O8 (P63mc) -3.167, +246
CrBr2 (Cmc21) -0.981, +340
CrBr2 (C2/m) -0.980, +340
GaBrO (Pca21) -1.690, +367
CrBr2 (P42/mnm) -0.951, +370
AlGaO3 (Pna21) -2.819, +372
AlGaO3 (Pna21) -2.818, +374
Al2CrO5 (C2/c) -2.837, +390
CrBr2 (Fd-3m) -0.929, +392
GaBr2 (Pnna) -0.901, +395
AlGaBr4 (P21/c) -1.124, +395
GaBr2 (R3c) -0.898, +399
GaBr2 (C2/m) -0.890, +407
Al2CrO5 (Cmcm) -2.820, +407
CrBrO (Pmmn) -1.662, +418
GaBrO (Pmmn) -1.610, +446
CrBr2O (Immm) -1.088, +472
AlAgO2 (P63/mmc) -2.232, +480
AlAgO2 (R-3m) -2.232, +480
Ag2Br (C2/m) -0.187, +518
AlAgO2 (Pna21) -2.165, +546
AlAgO2 (R3m) -2.154, +558
Ga4Br7 (C2/c) -0.812, +602
Ga4Br7 (R-3m) -0.803, +612
Cr2O3 (R-3c) -2.282, +671
CrGaO3 (C2/c) -2.263, +676
Ga2O3 (C2/m) -2.241, +683
CrGa3O6 (Pc) -2.232, +699
Ga2O3 (Pna21) -2.224, +700
Ga2O3 (R-3c) -2.224, +700
Cr2O3 (Pbcn) -2.238, +715
Cr2O3 (Ia-3) -2.227, +726
Cr2O3 (R-3) -2.212, +741
Ga2Br3 (P21/c) -0.800, +756
Br2 (Pm-3m) 0.758, +758
Cr3O5 (C2/c) -2.140, +770
CrBr2O2 (Cc) -0.921, +784
Cr4O7 (P-1) -2.086, +805
Cr5O9 (P-1) -2.057, +823
Br2O (P-1) 0.070, +830
Cr6O11 (P-1) -2.040, +834
Cr7O13 (P-1) -2.028, +841
CrAgO2 (R-3m) -1.550, +845
CrAgO2 (C2/m) -1.550, +845
CrAgO2 (P63/mmc) -1.550, +845
Cr6O11 (P63/mmc) -2.005, +869
CrO2 (P42/mnm) -1.962, +879
CrO2 (Pnnm) -1.962, +879
CrO2 (P-421m) -1.962, +879
GaAgO2 (P63/mmc) -1.479, +898
GaAgO2 (R-3m) -1.479, +898
Cr3O4 (I41/amd) -2.083, +918
GaAgO2 (Pna21) -1.413, +964
GaAgO2 (R3m) -1.402, +975
CrO2 (Pnma) -1.866, +975
Cr2AgO4 (Fd-3m) -1.607, +979
Cr5O12 (Pbcn) -1.727, +1048
Cr3AgO8 (C2/m) -1.544, +1055
Ag (Fm-3m) 0.000, +1058
Ag (P63/mmc) 0.001, +1059
Ag (P63/mmc) 0.004, +1062
Cr2O5 (Pmmn) -1.669, +1092
Cr2O5 (Cmcm) -1.647, +1114
Cr8O21 (P-1) -1.620, +1124
Cr2O5 (P-1) -1.615, +1146
Cr2Ag2O7 (P-1) -1.197, +1166
Cr3O8 (Pnnm) -1.572, +1166
CrAg2O4 (Pnma) -1.000, +1171
CrAg2O4 (Fd-3m) -0.998, +1173
Cr3O8 (C2/m) -1.558, +1180
Cr2AgO6 (P-1) -1.312, +1206
Cr3O8 (C2/m) -1.517, +1222
CrO3 (Ama2) -1.461, +1239
CrAg3O4 (C2/c) -0.790, +1242
CrO3 (C2/c) -1.456, +1244
GaO (Imm2) -1.835, +1250
CrO3 (P-1) -1.417, +1284
Ag3O (P-31m) -0.056, +1308
GaBr (C2/m) -0.635, +1310
GaAg8 (I4/mmm) -0.012, +1360
CrAgO4 (P21/c) -0.992, +1364
CrAgO4 (Cmcm) -0.981, +1375
GaAg7 (Fm-3m) -0.015, +1396
Ag2O (Pn-3m) -0.055, +1410
Ag2O (Cmce) -0.055, +1410
Ga2Ag13 (P-1) -0.016, +1420
Ag2O (Ibam) -0.036, +1429
GaAg6 (R-3m) 0.010, +1472
AlAg8 (I4/mmm) -0.018, +1503
GaAg5 (C2/m) -0.020, +1509
Ag2O (P-3m1) 0.062, +1527
AlAg7 (Fm-3m) -0.023, +1555
Al2Ag13 (P-1) -0.024, +1590
GaAg4 (I4/m) -0.023, +1601
Ag4O3 (I41/amd) 0.021, +1602
Ag4O3 (P4/mmm) 0.040, +1622
AlAg6 (C2/m) -0.025, +1628
Ga2Ag7 (P-62m) -0.039, +1648
AgO (P21/c) 0.000, +1669
AgO (I41/a) 0.003, +1672
AgO (C2/c) 0.040, +1708
AgO (Cccm) 0.040, +1708
AlAg5 (Pmmn) -0.030, +1723
GaAg3 (R3) -0.034, +1731
GaAg3 (P63/mmc) -0.021, +1744
GaAg3 (P-6m2) -0.019, +1747
Ga5Ag13 (P1) -0.046, +1798
Ga3Ag8 (C2/m) -0.020, +1810
Al3Ag13 (Amm2) -0.029, +1810
AlAg4 (P213) -0.059, +1833
Ga2Ag5 (C2/c) -0.026, +1841
Ag3O4 (P21/c) 0.097, +1853
AlAg4 (R-3m) -0.010, +1881
Ga3Ag7 (C2/m) -0.019, +1888
Ag2O3 (Fdd2) 0.132, +1923
GaAg2 (P-62m) -0.059, +1943
GaAg2 (Cmc21) -0.043, +1958
Al2Ag7 (P-3m1) -0.023, +1962
GaAg2 (Cmcm) -0.030, +1972
Al2GaAg8 (C2/m) -0.040, +2033
AlAg3 (R3) -0.058, +2042
AlAg3 (Pmmn) -0.047, +2054
AlAg3 (P63/mmc) -0.041, +2059
Ga3Ag5 (Pmm2) 0.000, +2120
Al3Ag8 (R-3c) -0.048, +2147
Al5Ag13 (Pm) -0.052, +2164
Al2Ag5 (C2/c) -0.047, +2202
Ga5Ag7 (C2/m) -0.023, +2215
Al3Ag7 (C2/m) -0.043, +2266
O2 (C2/m) 0.000, +2280
O2 (P41212) 0.003, +2283
AlAg2 (P-62m) -0.065, +2383
AlAg2 (Cmcm) -0.057, +2391
AlAg2 (Pnnm) -0.052, +2396
GaAg (Pmmn) -0.034, +2440
GaAg (P-6m2) -0.020, +2454
GaAg (Pnma) -0.016, +2458
GaAg (R-3m) -0.015, +2459
Al4GaAg8 (Amm2) -0.039, +2519
Al3Ag5 (C2/m) -0.033, +2589
AlGa2Ag3 (Pmmn) -0.036, +2661
AlGaAg2 (Pmm2) -0.038, +2771
Al3Ag4 (Immm) -0.043, +2802
Al2GaAg3 (Pmmn) -0.040, +2880
Al4Ag5 (P-1) -0.031, +2881
Al5Ag6 (Cm) -0.012, +2941
Ga2Ag (P4/mmm) 0.000, +2946
AlAg (Pmmn) -0.047, +3096
AlAg (Pmmn) -0.043, +3100
AlAg (R-3m) -0.027, +3116
AlAg (P-6m2) -0.027, +3116
Al6Ag5 (C2/m) -0.013, +3320
Al5Ag4 (P-1) -0.001, +3374
Al4Ag3 (R-3m) -0.028, +3412
Al7Ag5 (Amm2) 0.000, +3490
Al3Ag2 (Immm) -0.007, +3553
Al5Ag3 (Cm) -0.018, +3646
Al7Ag4 (C2/m) -0.007, +3704
Al7GaAg4 (P-3m1) -0.014, +3712
CrGa4 (Im-3m) -0.151, +3753
CrGa3 (P42/mnm) -0.102, +3806
Al2Ag (P-3m1) -0.029, +3809
CrGa2 (P4/mmm) -0.077, +3837
Cr4Ga11 (P-1) -0.068, +3841
Al6GaAg3 (P-3m1) 0.001, +3844
Al2GaAg (R-3m) 0.000, +3851
Cr3Ga4 (C2/m) -0.064, +3857
Al2Ag (Fm-3m) 0.028, +3866
Cr2Ga (I4/mmm) -0.063, +3875
CrGa (R-3m) -0.042, +3884
Cr3Ga (Pm-3n) -0.059, +3885
Ga (Cmce) 0.000, +3889
CrGa3 (I4/mmm) -0.016, +3891
Ga (I4/mmm) 0.017, +3907
Ga (Cmcm) 0.020, +3910
Ga (Cmcm) 0.021, +3910
Cr6Ga5 (P63/mmc) 0.011, +3940
Cr (Im-3m) 0.000, +3962
Cr5Ga (Cmmm) 0.029, +3979
Al7Ag3 (P-1) 0.009, +3986
CrGa (P4/mmm) 0.068, +3994
Al5Ag2 (R-3m) -0.013, +4023
AlCr4Ga (P4/mmm) -0.080, +4081
Cr (Pm-3n) 0.131, +4094
AlCr4 (I4/m) -0.047, +4169
Al3Ag (Pmmn) -0.010, +4176
AlCr5 (P4/mmm) 0.009, +4182
AlCr3 (Pm-3n) -0.046, +4233
AlCr2 (I4/mmm) -0.094, +4290
Al7Ag2 (P-31m) 0.010, +4311
Cr (Cmcm) 0.366, +4329
Al4Ag (R-3m) -0.006, +4388
Al3Cr4 (I4/mmm) -0.095, +4409
AlCr (P4/nmm) -0.102, +4493
Al5Ag (P-3m1) -0.005, +4528
AlCr (Pm-3m) -0.021, +4574
AlCr (P4/mmm) -0.021, +4574
Al4Cr3 (I4/mmm) -0.080, +4606
Al6Ag (R-3m) -0.004, +4628
Al3Cr2 (P4132) -0.076, +4645
Al13Ag2 (P-1) 0.023, +4695
Al7Ag (R-3m) -0.003, +4704
Al8Cr5 (R3m) -0.032, +4710
Al2Cr (Pnma) -0.076, +4730
Al11Cr4 (P-1) -0.129, +4762
Al8Cr3 (C2/m) -0.115, +4768
Al8Ag (I4/mmm) 0.024, +4788
Al3Cr (I4/mmm) -0.119, +4792
Al3Cr (C2/m) -0.111, +4800
Al10Cr3 (P63/mmc) -0.126, +4810
Al2Ga (Pnma) 0.032, +4814
Al4Cr (Cm) -0.131, +4844
Al7Ga3 (C2/m) 0.031, +4857
Al14GaAg (Amm2) 0.028, +4912
Al3Ga (Pm-3m) 0.029, +4923
Al5Cr (P6322) -0.094, +4923
Al5Cr (R-3c) -0.087, +4930
Al45Cr7 (C2/m) -0.109, +4948
Al4Ga (R-3m) 0.014, +4975
Al6Cr (Cmcm) -0.066, +4981
Al13Ga3 (Amm2) 0.019, +4996
Al5Ga (Cmmm) 0.018, +5023
Al12Cr (Im-3) -0.064, +5067
Al7Ga (Fm-3m) 0.013, +5074
Al10Cr (Fd-3m) -0.035, +5078
Al8Ga (I4/mmm) 0.012, +5091
Al (Fm-3m) 0.000, +5228
Al (P63/mmc) 0.014, +5242
Al (P63/mmc) 0.035, +5263
Al (Im-3m) 0.105, +5333

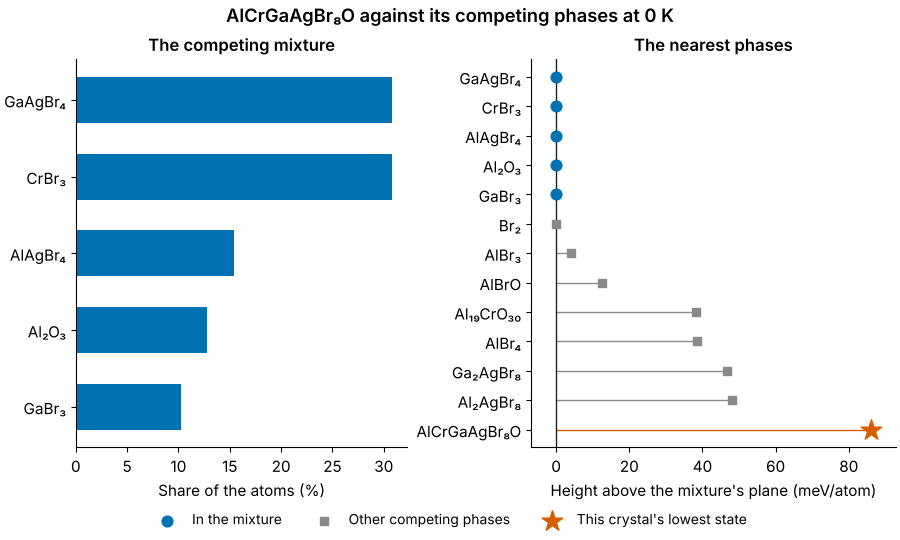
At 0 K the lowest state of AlCrGaAgBr8O lies 86.0 meV/atom above the lowest mixture of the competing phases that were tried, which by shares of the atoms is 31% GaAgBr4, 31% CrBr3, 15% AlAgBr4, 13% Al2O3 and 10% GaBr3. On the right, the lowest form of each nearby phase is set against a plane through the mixture's energies. With fewer phases than elements that plane isn't unique, so the other phases' heights depend on its choice.

## The polymorphs against temperature

A polymorph is one ordered structure, or one framework with all its orderings, and states of nearly the same structure count as one. Its free energy is its static energy, with the free energy of its own orderings if it has any, plus harmonic vibrations, which for a framework are interpolated between those of up to three orderings. The symmetry copies of a framework's lowest ordering don't count as entropy in it. Polymorphs don't mix: at each temperature the crystal takes the one of lowest free energy. The harmonic estimate flatters floppy frameworks, above all when hot, and knows nothing of melting. Orderings are worked out for only a few frameworks at most, so any other polymorph has no entropy of mixing, and its free energy is an upper bound.

The polymorphs in order of free energy at 300 K, with the space group (at a tolerance of its own, so it can differ from the other tables') and the volume in Å³/atom of the lowest state, and the energy in meV per atom above the products: static, and then the free energy at 100, 300, 600 and 900 K:
F1, P-1, 29.22: +86.0; +83.9, +80.5, +79.0, +115.7 (orderings of one framework)
F3, P-1, 29.14: +87.1; +85.2, +81.9, +80.4, +117.0 (orderings of one framework)
F2, P-1, 28.64: +86.5; +84.9, +82.6, +82.8, +121.1 (orderings of one framework)
S87, P1, 29.81: +88.6; +87.1, +85.5, +87.0, +126.7
S89, P1, 29.92: +89.8; +88.1, +86.1, +86.9, +125.9
S98, P1, 30.45: +91.6; +89.9, +87.8, +87.5, +125.4 (its lowest state is S94)
S96, P1, 28.92: +92.1; +90.3, +88.1, +88.6, +127.3
S102, P1, 28.89: +92.8; +91.0, +88.8, +89.2, +127.9
S107, P1, 30.31: +93.3; +91.5, +89.5, +90.2, +129.1
S112, P1, 29.01: +93.7; +91.8, +89.7, +90.3, +129.1
S116, P1, 28.65: +94.3; +92.4, +90.2, +90.7, +129.4
S115, P-1, 30.15: +94.0; +92.3, +90.2, +91.0, +129.9 (vibrations borrowed from the most alike state)
S142, P1, 28.82: +95.3; +93.4, +91.3, +91.5, +129.7
S201, P1, 29.64: +97.6; +95.7, +93.4, +93.7, +132.2 (vibrations borrowed from the most alike state)
S197, P1, 26.83: +97.3; +96.2, +96.3, +100.0, +141.9
S330, Cc, 28.04: +108.6; +108.0, +109.3, +114.9, +158.6

Would AlCrGaAgBr8O split into other compounds? At each temperature in K, its lowest polymorph, that polymorph's free energy in meV per atom above the products', so that it splits where this is positive, and the reaction:
0 (static): S1, +86.0; 3 AlCrGaAgBr8O → 3 CrBr3 + Al2O3 + GaBr3 + AlAgBr4 + 2 GaAgBr4
100: F1, +83.9; 3 AlCrGaAgBr8O → 3 CrBr3 + Al2O3 + GaBr3 + AlAgBr4 + 2 GaAgBr4
200: F1, +82.3; 3 AlCrGaAgBr8O → 3 CrBr3 + Al2O3 + GaBr3 + AlAgBr4 + 2 GaAgBr4
300: F1, +80.5; 3 AlCrGaAgBr8O → 3 CrBr3 + Al2O3 + GaBr3 + AlAgBr4 + 2 GaAgBr4
450: F1, +77.6; 3 AlCrGaAgBr8O → 3 CrBr3 + Al2O3 + GaBr3 + AlAgBr4 + 2 GaAgBr4
600: F1, +79.0; 3 AlCrGaAgBr8O → 3 CrBr3 + Al2O3 + AlAgBr4 + 2 GaAgBr4 + GaBr3 (gas)
750: F1, +94.6; 6 AlCrGaAgBr8O → 6 CrBr3 + 2 Al2O3 + 6 AgBr + 6 GaBr3 (gas) + Al2Br6 (gas)
900: F1, +115.7; 3 AlCrGaAgBr8O → Al2O3 + 3 AgBr + 3 CrBr3 + 3 GaBr3 (gas) + AlBr3 (gas)

In this potential, at 100, 200, 300 and 450 K AlCrGaAgBr8O is unstable, and would split into Al2O3, AlAgBr4, CrBr3, GaAgBr4 and GaBr3; at 600 K it is unstable, and would split into Al2O3, AlAgBr4, CrBr3, GaAgBr4 and GaBr3 gas; at 750 K it is unstable, and would split into AgBr, Al2O3, CrBr3, Al2Br6 gas and GaBr3 gas; at 900 K it is unstable, and would split into AgBr, Al2O3, CrBr3, AlBr3 gas and GaBr3 gas. The products are the lowest mixture of the competing phases at each temperature, as ordered harmonic solids or ideal gases at 1 bar. There are no liquids, so a temperature at which a gas appears is rough. They form no solid solutions, which flatters a hot crystal. Nothing here says how fast it would split. Among the products at 0 K, AlAgBr4 and GaAgBr4 came from a known structure with an element swapped.

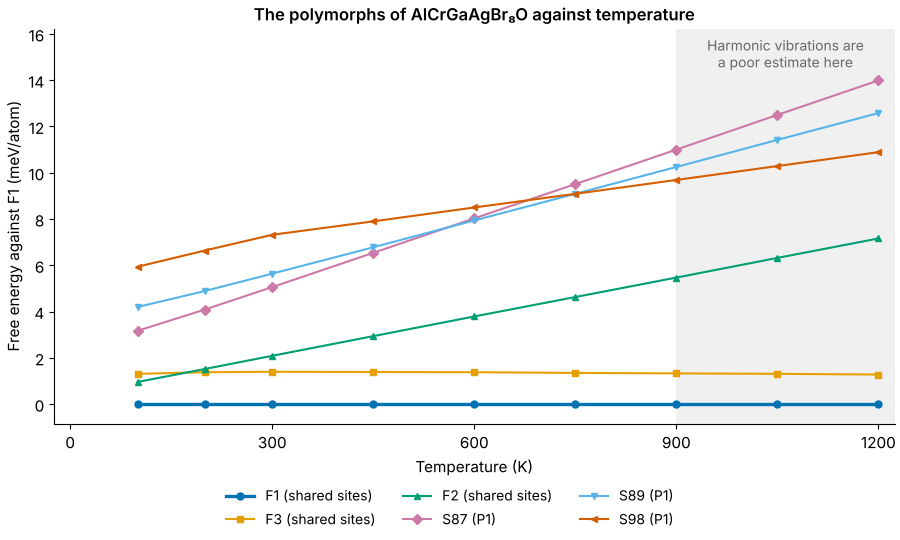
The free energies of the 6 polymorphs that come nearest to the lowest at some temperature up to 900 K, each with harmonic vibrations and any orderings of its own. The lowest is F1 from 100 to 900 K. The next is F3 at 300 K, 1.4 meV/atom higher, and F3 at 900 K, 1.3 meV/atom higher.

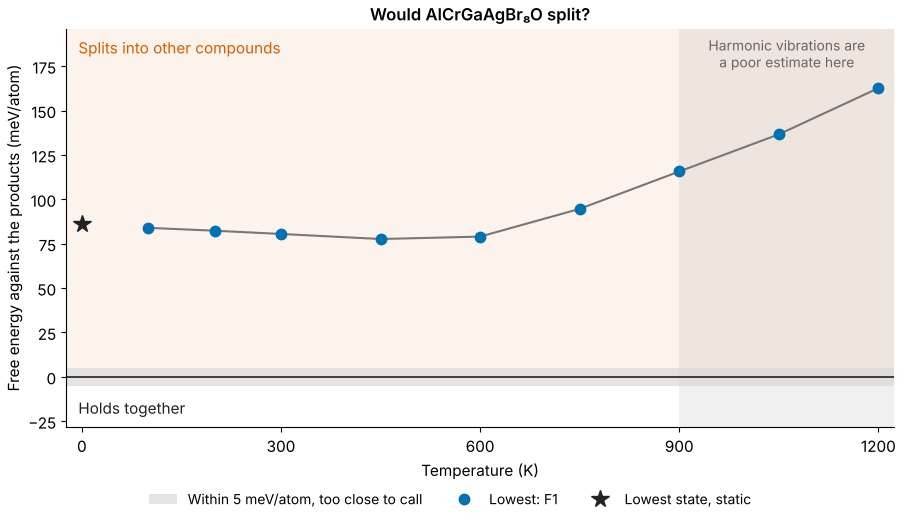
The free energy of the lowest polymorph against the lowest products at each temperature, in the learned potential with harmonic vibrations on both sides. It lies at +80.5 meV/atom at 300 K and +115.7 at 900 K. The products are Al2O3, AlAgBr4, CrBr3, GaAgBr4 and GaBr3 at 300 K, and AgBr, Al2O3, CrBr3, AlBr3 gas and GaBr3 gas at 900 K. By 1200 K they are AgBr, Al2O3, AlBr3 gas, CrBr3 gas and GaBr3 gas. They form no solid solutions, and nothing is allowed to melt.
